# Inelastic neutron scattering: Sm4Au3Br11, polymorph S5

The nominal charges in Sm4Au3Br11 are Sm +2, Au +1 and Br -1.

The phonons here are calculated in the learned interatomic potential that was used for the structure search.

A neutron that creates a phonon loses that phonon's energy, so the scattering at each momentum transfer Q maps the spectrum. For one mode of angular frequency ω and eigenvector e, the strength is |Σ b·exp(−Q·U·Q/2)·(Q·e)/√m|²·(n + 1)·ħ/(2ω). Σ runs over the primitive cell's N atoms, b is the natural element's coherent scattering length in pymatgen's table, U the atom's mean square displacement, m its mass and n the mode's occupation. The dynamical matrix is taken at Q with the atoms' positions in its phases, so e already holds the phase factor through which the atoms interfere. S(Q, E) is the sum of the strengths in an energy bin, averaged over the directions of Q, and divided by N and by the bin's width. Modes under 0.1 THz are left out.

## Polymorph S5

The phonons are the learned potential's, from a supercell of 1620 atoms. In each of 40 shells of Q, 0.25 1/Å thick, 100 vectors were drawn at random. The table gives S(Q, E) in thousandths of fm² per meV and atom, averaged over ranges of Q in 1/Å. Empty rows are skipped. Below the optical modes the scattering comes from few of the vectors, and is the least sure. Warming fills the low modes, but its thermal factor also weakens every one-phonon line, so the warm spectrum can lie under the cold one at high energies.

| Energy (meV) | 20 K, Q 0 to 2 | 20 K, Q 2 to 4 | 20 K, Q 4 to 6 | 20 K, Q 6 to 8 | 20 K, Q 8 to 10 | 300 K, Q 2 to 10 |
| --- | --- | --- | --- | --- | --- | --- |
| 0.0 to 0.7 | 0.1 | 6.3 | 19.4 | 14.8 | 3.7 | 96.5 |
| 0.7 to 1.4 | 4.2 | 36.0 | 78.1 | 126.8 | 172.7 | 595.4 |
| 1.4 to 2.0 | 2.1 | 41.3 | 74.0 | 156.0 | 256.2 | 601.6 |
| 2.0 to 2.7 | 2.7 | 42.2 | 108.3 | 212.5 | 235.6 | 613.3 |
| 2.7 to 3.4 | 4.5 | 57.8 | 138.8 | 233.5 | 387.9 | 689.0 |
| 3.4 to 4.1 | 3.4 | 44.8 | 114.2 | 212.5 | 288.7 | 498.6 |
| 4.1 to 4.8 | 4.3 | 44.5 | 114.2 | 203.7 | 343.2 | 463.9 |
| 4.8 to 5.5 | 4.3 | 51.9 | 131.0 | 251.1 | 344.5 | 473.6 |
| 5.5 to 6.1 | 5.4 | 54.9 | 141.7 | 268.1 | 402.7 | 472.0 |
| 6.1 to 6.8 | 5.3 | 51.1 | 120.5 | 227.2 | 355.0 | 376.1 |
| 6.8 to 7.5 | 4.8 | 49.0 | 125.1 | 233.7 | 357.1 | 345.3 |
| 7.5 to 8.2 | 4.9 | 45.9 | 118.7 | 215.3 | 326.3 | 294.6 |
| 8.2 to 8.9 | 4.6 | 42.0 | 107.2 | 195.2 | 298.1 | 250.5 |
| 8.9 to 9.6 | 4.3 | 35.9 | 96.3 | 176.4 | 267.7 | 212.7 |
| 9.6 to 10.2 | 5.2 | 38.6 | 103.2 | 184.6 | 301.2 | 217.3 |
| 10.2 to 10.9 | 4.6 | 35.9 | 94.9 | 178.7 | 254.0 | 191.1 |
| 10.9 to 11.6 | 6.0 | 47.9 | 122.4 | 212.1 | 341.2 | 238.4 |
| 11.6 to 12.3 | 4.7 | 35.4 | 87.9 | 156.7 | 264.3 | 171.2 |
| 12.3 to 13.0 | 4.6 | 29.1 | 81.4 | 145.9 | 205.9 | 140.6 |
| 13.0 to 13.7 | 5.7 | 34.4 | 87.8 | 176.9 | 229.3 | 154.8 |
| 13.7 to 14.3 | 6.8 | 42.0 | 109.5 | 199.0 | 302.8 | 183.1 |
| 14.3 to 15.0 | 5.8 | 34.4 | 94.4 | 164.9 | 259.9 | 151.0 |
| 15.0 to 15.7 | 6.8 | 40.5 | 112.0 | 197.0 | 313.9 | 174.1 |
| 15.7 to 16.4 | 6.3 | 37.0 | 96.8 | 168.0 | 263.6 | 145.2 |
| 16.4 to 17.1 | 5.6 | 33.5 | 92.6 | 171.9 | 254.3 | 138.8 |
| 17.1 to 17.8 | 4.5 | 26.6 | 71.2 | 137.5 | 197.9 | 106.8 |
| 17.8 to 18.4 | 4.1 | 24.1 | 65.4 | 115.5 | 191.5 | 94.5 |
| 18.4 to 19.1 | 4.3 | 26.3 | 67.2 | 128.8 | 187.6 | 97.3 |
| 19.1 to 19.8 | 2.7 | 15.9 | 40.8 | 77.1 | 112.6 | 57.0 |
| 19.8 to 20.5 | 2.7 | 14.5 | 37.5 | 70.1 | 108.2 | 53.0 |
| 20.5 to 21.2 | 2.1 | 12.6 | 29.6 | 56.4 | 85.3 | 40.2 |
| 21.2 to 21.9 | 2.6 | 15.0 | 39.4 | 69.2 | 113.9 | 50.6 |
| 21.9 to 22.5 | 1.4 | 7.7 | 18.6 | 36.8 | 54.6 | 24.6 |
| 22.5 to 23.2 | 0.7 | 3.9 | 11.3 | 20.8 | 33.6 | 14.4 |
| 23.2 to 23.9 | 0.0 | 0.0 | 0.1 | 0.1 | 0.2 | 0.1 |
| 26.0 to 26.6 | 1.1 | 2.8 | 9.5 | 18.0 | 28.8 | 11.5 |

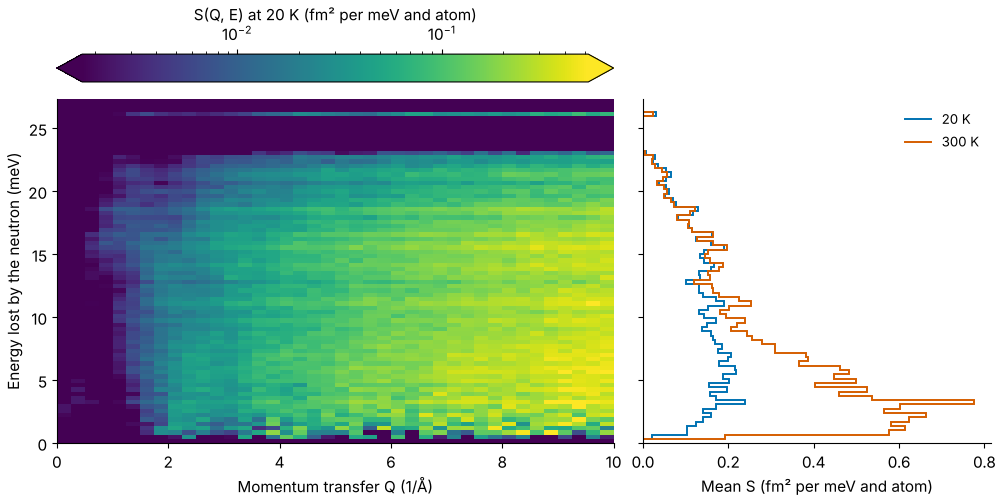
The coherent one-phonon scattering by a powder of S5 at 20 K (left, on a logarithmic scale), and its mean over Q from 2 to 10 1/Å at two temperatures (right). The speckle comes from sampling 100 vectors in each shell of Q.

These are the peaks of the mean spectrum at 20 K. A peak is a bin, 0.34 meV wide, that stands over three combined standard errors above the dip between it and any higher one. The search starts after the first bin that lies wholly above 0.1 THz, and at most the ten highest are listed.

| Energy (meV) | THz | S (fm² per meV and atom) | Standard error of S over ten batches of directions |
| --- | --- | --- | --- |
| 3.2 | 0.78 | 0.2387 | ±0.0123 |
| 4.3 | 1.03 | 0.1971 | ±0.0063 |
| 5.6 | 1.36 | 0.2185 | ±0.0056 |
| 7.0 | 1.69 | 0.2070 | ±0.0032 |
| 9.7 | 2.35 | 0.1704 | ±0.0038 |
| 11.1 | 2.68 | 0.1907 | ±0.0025 |
| 14.2 | 3.43 | 0.1664 | ±0.0038 |
| 15.5 | 3.76 | 0.1887 | ±0.0033 |
| 16.6 | 4.00 | 0.1617 | ±0.0031 |
| 18.6 | 4.50 | 0.1281 | ±0.0016 |

## Limits

As a test, six supercells were drawn from the harmonic phonons' own distribution of displacements, with zero-point motion. This is the rms force that the harmonic constants miss in them, as a share of the whole, at the first of 100, 300 and 600 K where it passes 40%. The test's supercell is smaller than the phonons', and has harmonic constants of its own. A large share need not shift an element's mean frequency much.

| T (K) | All atoms of S5 | Br | Sm | Au |
| --- | --- | --- | --- | --- |
| 600 | 40% | 37% | 43% | 40% |

The bars cover the sampling alone. Incoherent scattering, absorption, scattering by several phonons and the modes' widths are left out, as is which Q and E an instrument can reach. For Sm in S5 43% of the rms force isn't harmonic at 600 K, so that element's motion is rough from there. No separate long-range electric term is added to the phonons, so the splitting of longitudinal from transverse optical modes is missing at Γ and rough near it. Neutrons are strongly absorbed by natural Sm, and that absorption is left out. The potential has no spins, and magnetic scattering is left out. The scattering length of Sm is complex and depends on energy, and one real number is used for it.
